# Isotope shifts of the vibrations: Be2VBr8, polymorph S69

The nominal charges in Be2VBr8 are Be +2, V +4 and Br -1.

The modes are from r²SCAN+rVV10 with a Hubbard U of 4.66 eV on V, in our DFT code. The log of the vibrations tells of the spins and the U.

Changing an isotope changes the masses and leaves the force constants alone, so the shifts show which atoms each line belongs to. The dynamical matrix was built again from the force constants that were calculated for the vibrations at Γ, with each of the elements below in turn given another mass, and modes were paired by the overlap of their eigenvectors. A star marks a pair whose squared overlap is under 0.7, where the new mass mixes neighbouring modes and the shift means little. The masses are physical constants.

| Element | Usual mass (amu) | Substituted mass (amu) |
| --- | --- | --- |
| Br | 79.904 | 80.916 |

| cm⁻¹ | Symmetry | Br's share (%), and shift with ⁸¹Br (cm⁻¹) |
| --- | --- | --- |
| 28.7 | A | 94, -0.17 |
| 31.9 | B | 90, -0.18 |
| 35.9 | A | 96, -0.22 |
| 44.8 | B | 99, -0.28 |
| 50.7 | B | 93, -0.30 |
| 50.9 | A | 100, -0.32 |
| 54.7 | B | 97, -0.33 |
| 68.2 | A | 97, -0.42 |
| 73.4 | A | 92, -0.42 |
| 75.7 | B | 82, -0.39 |
| 78.2 | A | 92, -0.45 |
| 91.8 | B | 87, -0.50 |
| 94.0 | A | 100, -0.59 |
| 105.7 | B | 98, -0.65 |
| 108.2 | B | 98, -0.67 |
| 109.8 | B | 95, -0.65 |
| 111.8 | B | 95, -0.67 |
| 168.0 | A | 97, -1.02 |
| 170.9 | A | 100, -1.07 |
| 202.3 | A | 100, -1.27 |
| 203.6 | A | 100, -1.28 |
| 330.3 | A | 34, -0.69 |
| 334.3 | B | 33, -0.68 |
| 373.1 | B | 27, -0.64 |
| 380.0 | B | 5, -0.12 |
| 381.8 | B | 5, -0.12 |
| 427.3 | A | 5, -0.14 |
| 516.4 | B | 8, -0.24 |
| 529.5 | B | 8, -0.25 |
| 598.1 | A | 3, -0.10 |

For a small change of mass, or a mode that the element dominates, and unless the mode mixes with a near one of its own symmetry, a shift is close to ω[√(1 − s(1 − m/m′)) − 1], where m and m′ are the two masses and s is the element's share of the kinetic energy. That is exact for a diatomic molecule, and for any mode to first order in the change of mass. For the mode at 204 cm⁻¹ (A) with ⁸¹Br that is 203.6 × [√(1 − 1.000 × 0.0125) − 1] = -1.28 cm⁻¹, against -1.28 from the whole matrix. The shifts are harmonic, and leave out the change of volume and the disorder of a mixture of isotopes.

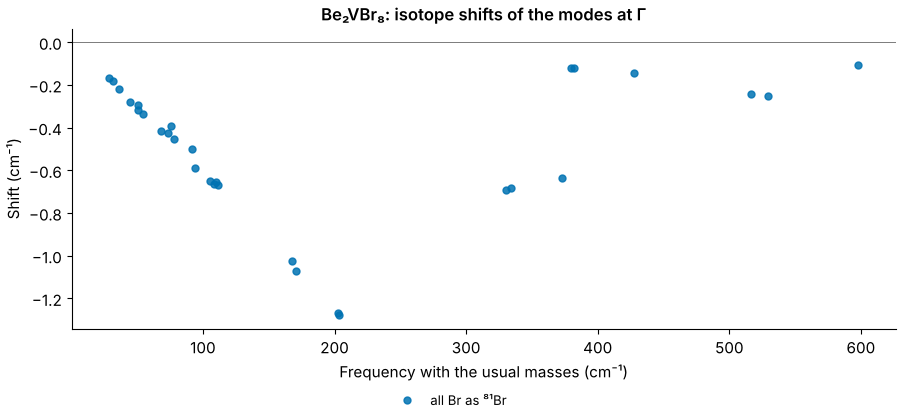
How far each real mode at Γ of polymorph S69 of Be2VBr8 moves when all atoms of one element are given another isotope's mass.
